# Inelastic neutron scattering: MnSn4HN3, polymorph S429

The nominal charges in MnSn4HN3 are Mn +2, Sn +2, H -1 and N -3.

The phonons here are calculated in the learned interatomic potential that was used for the structure search.

A neutron that creates a phonon loses that phonon's energy, so the scattering at each momentum transfer Q maps the spectrum. For one mode of angular frequency ω and eigenvector e, the strength is |Σ b·exp(−Q·U·Q/2)·(Q·e)/√m|²·(n + 1)·ħ/(2ω). Σ runs over the primitive cell's N atoms, b is the natural element's coherent scattering length in pymatgen's table, U the atom's mean square displacement, m its mass and n the mode's occupation. The dynamical matrix is taken at Q with the atoms' positions in its phases, so e already holds the phase factor through which the atoms interfere. S(Q, E) is the sum of the strengths in an energy bin, averaged over the directions of Q, and divided by N and by the bin's width. Modes under 0.1 THz are left out.

## Polymorph S429

The phonons are the learned potential's, from a supercell of 2538 atoms. In each of 40 shells of Q, 0.25 1/Å thick, 100 vectors were drawn at random. The table gives S(Q, E) in thousandths of fm² per meV and atom, averaged over ranges of Q in 1/Å. Empty rows are skipped. Below the optical modes the scattering comes from few of the vectors, and is the least sure. Warming fills the low modes, but its thermal factor also weakens every one-phonon line, so the warm spectrum can lie under the cold one at high energies.

| Energy (meV) | 20 K, Q 0 to 2 | 20 K, Q 2 to 4 | 20 K, Q 4 to 6 | 20 K, Q 6 to 8 | 20 K, Q 8 to 10 | 300 K, Q 2 to 10 |
| --- | --- | --- | --- | --- | --- | --- |
| 0.0 to 2.6 | 1.6 | 13.4 | 9.5 | 40.2 | 52.3 | 187.0 |
| 2.6 to 5.2 | 2.2 | 34.5 | 73.7 | 146.1 | 235.1 | 457.5 |
| 5.2 to 7.7 | 3.7 | 46.3 | 95.6 | 197.3 | 290.4 | 419.0 |
| 7.7 to 10.3 | 4.0 | 46.5 | 114.5 | 222.9 | 318.5 | 367.0 |
| 10.3 to 12.9 | 3.9 | 40.4 | 101.2 | 185.7 | 278.5 | 265.9 |
| 12.9 to 15.5 | 3.7 | 33.4 | 86.9 | 141.1 | 213.6 | 183.9 |
| 15.5 to 18.1 | 2.5 | 22.2 | 56.0 | 91.5 | 143.5 | 104.9 |
| 18.1 to 20.6 | 2.0 | 17.0 | 45.0 | 66.4 | 114.3 | 72.9 |
| 20.6 to 23.2 | 0.9 | 10.2 | 23.9 | 30.4 | 50.6 | 33.1 |
| 23.2 to 25.8 | 1.1 | 5.6 | 16.3 | 27.5 | 43.5 | 25.0 |
| 25.8 to 28.4 | 0.4 | 2.7 | 8.3 | 13.0 | 20.7 | 11.6 |
| 43.9 to 46.5 | 2.8 | 37.6 | 77.9 | 101.1 | 175.0 | 74.6 |
| 46.5 to 49.0 | 4.0 | 37.6 | 88.4 | 158.9 | 233.8 | 106.9 |
| 51.6 to 54.2 | 0.7 | 8.3 | 19.3 | 34.8 | 51.8 | 23.7 |
| 54.2 to 56.8 | 4.7 | 35.2 | 90.2 | 159.3 | 230.3 | 101.7 |
| 56.8 to 59.4 | 2.3 | 21.1 | 64.3 | 107.5 | 157.0 | 66.2 |
| 59.4 to 61.9 | 2.7 | 19.7 | 58.3 | 91.1 | 127.4 | 57.2 |
| 61.9 to 64.5 | 3.9 | 27.9 | 90.0 | 144.4 | 209.8 | 83.8 |
| 64.5 to 67.1 | 1.5 | 10.7 | 28.5 | 51.3 | 71.1 | 31.8 |
| 67.1 to 69.7 | 2.9 | 15.7 | 44.0 | 73.8 | 111.4 | 46.7 |
| 69.7 to 72.3 | 3.6 | 22.0 | 57.9 | 108.1 | 160.9 | 65.1 |
| 72.3 to 74.9 | 1.2 | 6.3 | 13.9 | 22.4 | 37.1 | 14.8 |
| 74.9 to 77.4 | 0.2 | 1.2 | 2.1 | 3.5 | 6.4 | 2.5 |
| 77.4 to 80.0 | 1.2 | 11.8 | 17.0 | 22.6 | 17.4 | 10.8 |
| 80.0 to 82.6 | 2.0 | 9.4 | 17.7 | 17.6 | 15.7 | 9.6 |
| 82.6 to 85.2 | 2.7 | 11.3 | 17.8 | 22.3 | 25.3 | 11.6 |
| 85.2 to 87.8 | 2.3 | 7.1 | 12.6 | 16.3 | 14.9 | 7.8 |
| 105.8 to 108.4 | 5.4 | 26.4 | 48.7 | 59.6 | 56.8 | 27.3 |
| 108.4 to 111.0 | 0.8 | 4.2 | 5.5 | 7.8 | 7.9 | 3.6 |
| 418.2 to 420.7 | 1.3 | 6.0 | 13.9 | 27.6 | 24.8 | 10.6 |

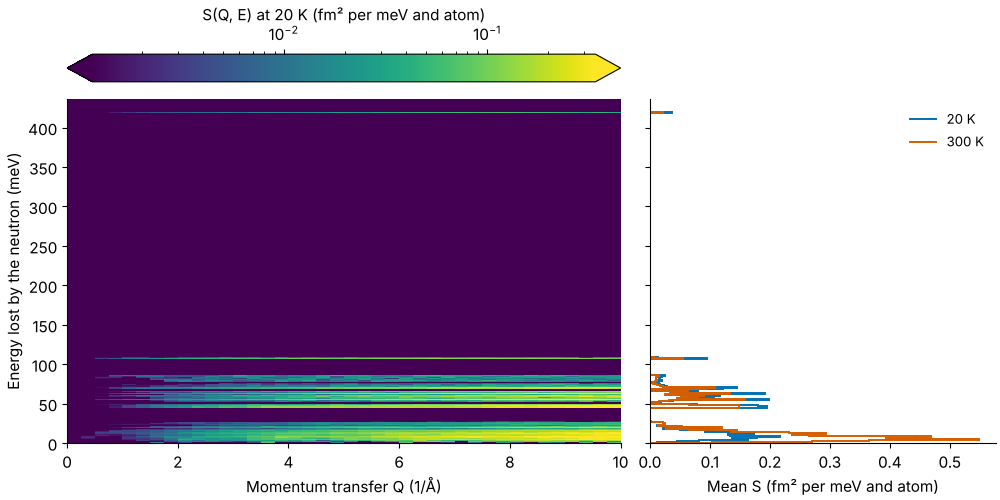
The coherent one-phonon scattering by a powder of S429 at 20 K (left, on a logarithmic scale), and its mean over Q from 2 to 10 1/Å at two temperatures (right). The speckle comes from sampling 100 vectors in each shell of Q.

These are the peaks of the mean spectrum at 20 K. A peak is a bin, 1.29 meV wide, that stands over three combined standard errors above the dip between it and any higher one. The search starts after the first bin that lies wholly above 0.1 THz, and at most the ten highest are listed.

| Energy (meV) | THz | S (fm² per meV and atom) | Standard error of S over ten batches of directions |
| --- | --- | --- | --- |
| 4.5 | 1.09 | 0.1628 | ±0.0063 |
| 8.4 | 2.03 | 0.2177 | ±0.0045 |
| 12.3 | 2.96 | 0.1727 | ±0.0031 |
| 16.1 | 3.90 | 0.1071 | ±0.0022 |
| 20.0 | 4.84 | 0.1001 | ±0.0012 |
| 45.8 | 11.08 | 0.1958 | ±0.0048 |
| 54.9 | 13.26 | 0.1989 | ±0.0053 |
| 60.0 | 14.51 | 0.1166 | ±0.0053 |
| 62.6 | 15.14 | 0.1925 | ±0.0041 |
| 70.3 | 17.01 | 0.1451 | ±0.0024 |

## Limits

As a test, six supercells were drawn from the harmonic phonons' own distribution of displacements, with zero-point motion. This is the rms force that the harmonic constants miss in them, as a share of the whole, at the first of 100, 300 and 600 K where it passes 40%. The test's supercell is smaller than the phonons', and has harmonic constants of its own. A large share need not shift an element's mean frequency much.

| T (K) | All atoms of S429 | H | N | Mn | Sn |
| --- | --- | --- | --- | --- | --- |
| 100 | 40% | 45% | 40% | 26% | 23% |

The bars cover the sampling alone. Incoherent scattering, absorption, scattering by several phonons and the modes' widths are left out, as is which Q and E an instrument can reach. In S429 40% of the rms force at 100 K isn't harmonic, so its values at that temperature and above are rough. No separate long-range electric term is added to the phonons, so the splitting of longitudinal from transverse optical modes is missing at Γ and rough near it. The potential has no spins, and magnetic scattering is left out. Ordinary hydrogen scatters mostly incoherently, so a measured spectrum would follow its own motion instead.
